# Local structure and the atoms' vibrations: GdTlSnS4, polymorph S1

The nominal charges in GdTlSnS4 are Gd +3, Tl +1, Sn +4 and S -2.

The phonons here are calculated in the learned interatomic potential that was used for the structure search.

Total scattering and X-ray absorption fine structure see distances between atoms, blurred by vibration. Neighbours tend to move together, so the blur is less than their separate motions would give. For two atoms joined by the unit vector d, the mean square relative displacement is σ² = d·U₁·d + d·U₂·d − 2⟨(d·u₁)(d·u₂)⟩, where U is an atom's own mean square displacement and the last term is summed over all the phonons with their phases.

## Polymorph S1

The phonons are the learned potential's, from a supercell of 1848 atoms and a mesh of 20×6×4 wave vectors. Distances are those of its static structure, with no thermal expansion.

### Near contacts

Each row is a set of contacts that symmetry makes equal, in the first shell of its two elements. Two elements are listed if their shortest distance is within 1.25 times the larger of their nearest-neighbour distances. A shell ends at the widest gap in their distances that begins within 1.35 times the shortest. σ² is in Å². The last column is the share of the two atoms' separate motion at 300 K that their moving together removes.

| Pair | Length (Å) | In the primitive cell | σ² at 20 K | σ² at 100 K | σ² at 200 K | σ² at 300 K | σ² at 450 K | σ² at 600 K | Correlation |
| --- | --- | --- | --- | --- | --- | --- | --- | --- | --- |
| Sn–S | 2.367 | 2 | 0.0019 | 0.0020 | 0.0024 | 0.0030 | 0.0040 | 0.0052 | 92% |
| Sn–S | 2.370 | 2 | 0.0018 | 0.0019 | 0.0022 | 0.0027 | 0.0037 | 0.0047 | 87% |
| Sn–S | 2.435 | 4 | 0.0021 | 0.0022 | 0.0026 | 0.0034 | 0.0046 | 0.0060 | 86% |
| Sn–S | 2.473 | 2 | 0.0022 | 0.0023 | 0.0029 | 0.0038 | 0.0053 | 0.0069 | 75% |
| Sn–S | 2.542 | 4 | 0.0026 | 0.0028 | 0.0038 | 0.0051 | 0.0072 | 0.0094 | 67% |
| Sn–S | 2.564 | 2 | 0.0026 | 0.0029 | 0.0040 | 0.0053 | 0.0076 | 0.0099 | 63% |
| Sn–S | 2.568 | 4 | 0.0026 | 0.0029 | 0.0040 | 0.0054 | 0.0077 | 0.0101 | 63% |
| Gd–S | 2.778 | 4 | 0.0027 | 0.0032 | 0.0045 | 0.0062 | 0.0089 | 0.0117 | 52% |
| Gd–S | 2.791 | 4 | 0.0028 | 0.0033 | 0.0049 | 0.0068 | 0.0097 | 0.0128 | 51% |
| Gd–S | 2.807 | 4 | 0.0029 | 0.0033 | 0.0048 | 0.0066 | 0.0094 | 0.0124 | 58% |
| Gd–S | 2.845 | 4 | 0.0028 | 0.0033 | 0.0048 | 0.0066 | 0.0095 | 0.0124 | 53% |
| Gd–S | 2.865 | 4 | 0.0029 | 0.0034 | 0.0050 | 0.0069 | 0.0099 | 0.0130 | 49% |
| Gd–S | 2.876 | 4 | 0.0032 | 0.0039 | 0.0058 | 0.0081 | 0.0118 | 0.0155 | 53% |
| Gd–S | 2.903 | 2 | 0.0028 | 0.0036 | 0.0055 | 0.0077 | 0.0112 | 0.0147 | 48% |
| Gd–S | 2.925 | 2 | 0.0031 | 0.0039 | 0.0058 | 0.0082 | 0.0119 | 0.0156 | 45% |
| Gd–S | 3.052 | 2 | 0.0048 | 0.0071 | 0.0122 | 0.0176 | 0.0260 | 0.0345 | 22% |
| Gd–S | 3.164 | 2 | 0.0052 | 0.0082 | 0.0144 | 0.0210 | 0.0310 | 0.0412 | 4% |
| Tl–S | 3.020 | 4 | 0.0051 | 0.0090 | 0.0159 | 0.0233 | 0.0346 | 0.0459 | 60% |
| Tl–S | 3.046 | 2 | 0.0038 | 0.0065 | 0.0111 | 0.0161 | 0.0238 | 0.0316 | 40% |
| Tl–S | 3.147 | 4 | 0.0047 | 0.0098 | 0.0178 | 0.0262 | 0.0388 | 0.0516 | 30% |
| Tl–S | 3.175 | 2 | 0.0039 | 0.0075 | 0.0134 | 0.0195 | 0.0288 | 0.0383 | 46% |
| Tl–S | 3.201 | 4 | 0.0048 | 0.0094 | 0.0170 | 0.0250 | 0.0371 | 0.0493 | 36% |
| Tl–S | 3.300 | 2 | 0.0062 | 0.0117 | 0.0214 | 0.0315 | 0.0469 | 0.0623 | 42% |
| Tl–S | 3.346 | 4 | 0.0052 | 0.0116 | 0.0214 | 0.0315 | 0.0468 | 0.0623 | 17% |
| Tl–S | 3.738 | 2 | 0.0054 | 0.0141 | 0.0265 | 0.0391 | 0.0583 | 0.0776 | 9% |
| Tl–S | 4.073 | 4 | 0.0085 | 0.0236 | 0.0452 | 0.0672 | 0.1005 | 0.1338 | −11% |
| Tl–Tl | 3.662 | 2 | 0.0040 | 0.0124 | 0.0241 | 0.0360 | 0.0539 | 0.0719 | 42% |
| Tl–Tl | 3.781 | 2 | 0.0041 | 0.0125 | 0.0244 | 0.0364 | 0.0544 | 0.0725 | 27% |
| Tl–Tl | 3.781 | 2 | 0.0043 | 0.0135 | 0.0263 | 0.0394 | 0.0589 | 0.0785 | 30% |
| Tl–Tl | 4.340 | 2 | 0.0046 | 0.0151 | 0.0296 | 0.0443 | 0.0663 | 0.0883 | 19% |

Where a shell is narrow, a measurement sees its thermal σ² and the static variance of its lengths added together. By kind, and split at any gap of over 0.2 Å, these are:

| Pair | Contacts in the primitive cell | Mean length (Å) | Static variance (Å²) | Thermal σ² at 20 K (Å²) | At 300 K | Range of lengths (Å) | Range of σ² at 300 K |
| --- | --- | --- | --- | --- | --- | --- | --- |
| Sn–S | 20 | 2.486 | 0.0059 | 0.0023 | 0.0043 | 2.367 to 2.568 | 0.0027 to 0.0054 |
| Gd–S | 32 | 2.873 | 0.0101 | 0.0032 | 0.0085 | 2.778 to 3.164 | 0.0062 to 0.0210 |
| Tl–S from 3.02 Å | 22 | 3.177 | 0.0129 | 0.0049 | 0.0254 | 3.020 to 3.346 | 0.0161 to 0.0315 |
| Tl–S from 3.74 Å | 2 | 3.738 | 0.0000 | 0.0054 | 0.0391 | 3.738 to 3.738 | 0.0391 to 0.0391 |
| Tl–S from 4.07 Å | 4 | 4.073 | 0.0000 | 0.0085 | 0.0672 | 4.073 to 4.073 | 0.0672 to 0.0672 |
| Tl–Tl from 3.66 Å | 6 | 3.741 | 0.0031 | 0.0041 | 0.0373 | 3.662 to 3.781 | 0.0360 to 0.0394 |
| Tl–Tl from 4.34 Å | 2 | 4.340 | 0.0000 | 0.0046 | 0.0443 | 4.340 to 4.340 | 0.0443 to 0.0443 |

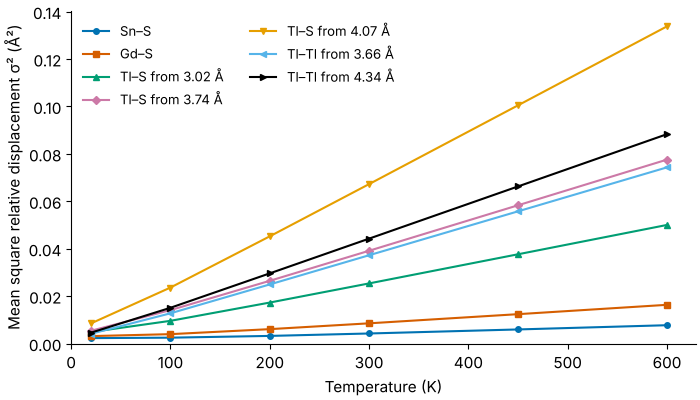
The mean σ² of each kind of near contact in S1. A stiff bond has a small value that rises slowly.

### Pair distribution

Every pair within 13.5 Å adds a Gaussian of variance σ² at its distance. With ρᵢⱼ(r) the pairs of two elements per Å and per atom, each counted from both of its atoms, ρ the atoms per Å³ and w an element's weight, G(r) = Σ wᵢ·wⱼ·ρᵢⱼ(r)/(⟨w⟩²·r) − 4πr·ρ. Here ρ = 1/23.825. For X-rays w is taken as the atomic number, and for neutrons it is the natural element's scattering length in pymatgen's table. At 300 K, in 1/Å²:

| r (Å) | X-rays | neutrons |
| --- | --- | --- |
| 1.20 | −0.63 | −0.63 |
| 1.30 | −0.69 | −0.69 |
| 1.40 | −0.74 | −0.74 |
| 1.50 | −0.79 | −0.79 |
| 1.60 | −0.84 | −0.84 |
| 1.70 | −0.90 | −0.90 |
| 1.80 | −0.95 | −0.95 |
| 1.90 | −1.00 | −1.00 |
| 2.00 | −1.05 | −1.05 |
| 2.10 | −1.11 | −1.11 |
| 2.20 | −1.16 | −1.15 |
| 2.30 | −0.93 | −0.83 |
| 2.40 | −0.22 | 0.16 |
| 2.50 | −0.17 | 0.25 |
| 2.60 | −0.51 | −0.22 |
| 2.70 | −0.43 | −0.27 |
| 2.80 | 0.80 | 1.09 |
| 2.90 | 0.65 | 0.94 |
| 3.00 | −0.17 | 0.07 |
| 3.10 | −0.36 | −0.07 |
| 3.20 | −0.43 | −0.08 |
| 3.30 | −0.61 | −0.28 |
| 3.40 | −0.72 | −0.44 |
| 3.50 | −0.65 | −0.48 |
| 3.60 | −0.21 | −0.17 |
| 3.70 | 1.20 | 0.99 |
| 3.80 | 2.21 | 1.76 |
| 3.90 | 1.16 | 0.81 |
| 4.00 | 0.79 | 0.45 |
| 4.10 | 1.85 | 1.27 |
| 4.20 | 2.27 | 1.57 |
| 4.30 | 0.77 | 0.36 |
| 4.40 | −0.49 | −0.61 |
| 4.50 | −0.94 | −0.93 |
| 4.60 | −1.17 | −1.12 |
| 4.70 | −1.06 | −1.00 |
| 4.80 | −0.56 | −0.49 |
| 4.90 | −0.04 | 0.00 |
| 5.00 | 0.21 | 0.19 |
| 5.10 | −0.13 | −0.13 |
| 5.20 | −0.61 | −0.53 |
| 5.30 | −0.72 | −0.59 |
| 5.40 | −0.24 | −0.27 |
| 5.50 | 0.42 | 0.20 |
| 5.60 | 0.65 | 0.43 |
| 5.70 | 0.23 | 0.10 |
| 5.80 | −0.10 | −0.17 |
| 5.90 | 0.06 | 0.09 |
| 6.00 | 0.45 | 0.65 |
| 6.10 | 0.59 | 0.90 |
| 6.20 | 0.41 | 0.80 |
| 6.30 | −0.11 | 0.37 |
| 6.40 | −0.78 | −0.33 |
| 6.50 | −1.00 | −0.66 |
| 6.60 | −0.64 | −0.44 |
| 6.70 | 0.26 | 0.23 |
| 6.80 | 0.79 | 0.65 |
| 6.90 | 0.03 | 0.06 |
| 7.00 | −1.02 | −0.90 |
| 7.10 | −1.48 | −1.45 |
| 7.20 | −1.20 | −1.37 |
| 7.30 | −0.64 | −0.99 |
| 7.40 | −0.31 | −0.70 |
| 7.50 | 0.19 | −0.20 |
| 7.60 | 0.83 | 0.44 |
| 7.70 | 1.03 | 0.79 |
| 7.80 | 0.57 | 0.57 |
| 7.90 | −0.08 | 0.16 |
| 8.00 | −0.09 | 0.28 |

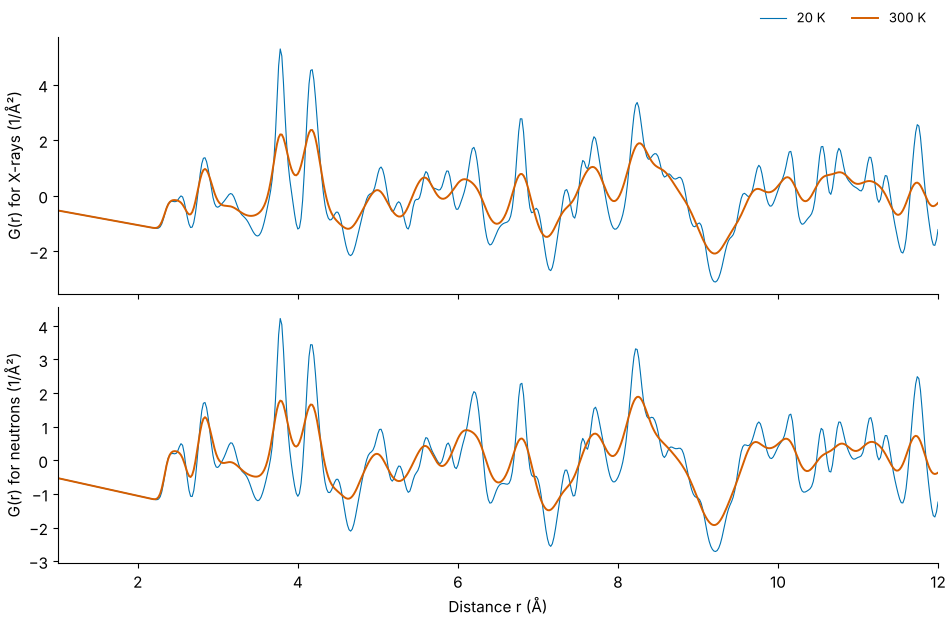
The reduced pair distribution function of S1 at 20 and 300 K, weighted for X-rays and for neutrons. The peaks' widths come from harmonic vibration alone, with no instrument's blur.

### Kinetic energies and isotopes

An atom's kinetic energy K is half of its share of every mode's energy, and its mean force constant is its mass times its mean square angular frequency. K exceeds the classical 3kT/2 by an amount that, when hot, goes as the force constant over the mass, so among one element's sites the stiffest draws the heavy isotopes most. Modes too soft to count elsewhere are given their classical energy here. For a nominal isotope one unit heavier than the element's mean mass m, whether or not it has one, ln β = (K/kT − 3/2)/(m + 1), to first order in the mass. For the first site below at 300 K that is (43.275/25.852 − 1.5)/(32.06 + 1) = 5.26×10⁻³. Between two phases at equilibrium the difference of their 1000 ln β is the vibrational part of the fractionation, per thousand. In the heaviest elements the nucleus's size matters more.

| Element | Atoms | Nearest neighbour (Å) | K at 20 K (meV) | K at 300 K | K at 600 K | Force constant (N/m) | 1000 ln β at 300 K | At 600 K |
| --- | --- | --- | --- | --- | --- | --- | --- | --- |
| S | 2 | 2.473 | 22.361 | 43.275 | 79.852 | 118 | 5.26 | 1.34 |
| S | 2 | 2.435 | 21.491 | 43.446 | 79.954 | 123 | 5.46 | 1.40 |
| S | 2 | 2.370 | 22.145 | 43.512 | 79.990 | 125 | 5.54 | 1.42 |
| S | 2 | 2.778 | 21.365 | 42.950 | 79.685 | 109 | 4.88 | 1.25 |
| S | 2 | 2.564 | 23.613 | 43.642 | 80.039 | 127 | 5.69 | 1.45 |
| S | 2 | 2.542 | 22.899 | 43.433 | 79.933 | 122 | 5.45 | 1.39 |
| S | 2 | 2.568 | 22.154 | 43.362 | 79.902 | 120 | 5.36 | 1.37 |
| S | 2 | 2.367 | 18.507 | 42.408 | 79.420 | 96 | 4.25 | 1.09 |
| Sn | 2 | 2.367 | 13.629 | 41.191 | 78.796 | 236 | 0.78 | 0.20 |
| Sn | 2 | 2.473 | 13.186 | 40.692 | 78.529 | 184 | 0.62 | 0.16 |
| Gd | 2 | 2.778 | 10.792 | 39.929 | 78.136 | 145 | 0.28 | 0.07 |
| Gd | 2 | 2.791 | 10.389 | 39.866 | 78.105 | 137 | 0.27 | 0.07 |
| Tl | 2 | 3.046 | 4.638 | 38.961 | 77.648 | 30 | 0.03 | 0.01 |
| Tl | 2 | 3.020 | 4.583 | 38.961 | 77.648 | 30 | 0.03 | 0.01 |

## Limits

As a test, six supercells were drawn from the harmonic phonons' own distribution of displacements, with zero-point motion. This is the rms force that the harmonic constants miss in them, as a share of the whole, at the first of 100, 300 and 600 K where it passes 40%. The test's supercell is smaller than the phonons', and has harmonic constants of its own. A large share need not shift an element's mean frequency much.

| T (K) | All atoms of S1 | S | Sn | Gd | Tl |
| --- | --- | --- | --- | --- | --- |
| 300 | 24% | 22% | 26% | 21% | 43% |

The motion is harmonic, so the peaks are symmetric. These values have no error bar of their own. The potential has no spins, so magnetic order, its heat capacity and its coupling to the lattice are left out. For Tl in S1 43% of the rms force isn't harmonic at 300 K, so that element's motion is rough from there. No separate long-range electric term is added to the phonons, so the splitting of longitudinal from transverse optical modes is missing at Γ and rough near it. Neutrons are strongly absorbed by natural Gd, and that absorption is left out.


Relaxed in the learned potential, S1 has the same structure as S2 and S16, with no atom over 0.01 Å from its counterpart. So these
  values are that one structure's, and can't tell those polymorphs apart.